# The statistical mechanics of BaMgZnCd2O5

The nominal charges in BaMgZnCd2O5 are Ba +2, Mg +2, Zn +2, Cd +2 and O -2. This works out the orderings within each of its polymorphs, which polymorph is lowest at each temperature, and whether it would split into other compounds. These energies come from a learned interatomic potential, not from DFT, and are for static structures at zero pressure. Heights are in meV per atom above the lowest state that the search found. A structure is given by its space group, its conventional cell in Å and degrees, and one atom of each site, with its Wyckoff position and fractional coordinates. Wave vectors and meshes refer to the primitive cell that was calculated, which isn't always the one printed. An atom's neighbours are those within 1.2 times the distance of its nearest, with each distance scaled by the two atoms' covalent radii, and any within the sum of those radii.

## Exchanges

The energy in eV to exchange two atoms and relax, from the cheapest to the dearest exchange tried:
In S2, in a cell of 40 atoms: Mg with Zn, 0.01; Mg with Cd, 0.40 to 0.62; Mg with Ba, 2.57 to 3.64; Zn with Cd, 0.56 to 0.74; Zn with Ba, 2.73 to 3.21; Cd with Ba, 1.38 to 2.24.
In S35, in a cell of 40 atoms: Mg with Zn, -0.03 to 0.12; Mg with Cd, 0.42 to 0.71; Mg with Ba, 2.09 to 3.17; Zn with Cd, 0.35 to 0.98; Zn with Ba, 0.26 to 3.69; Cd with Ba, 0.43 to 1.61.
In S40, in a cell of 40 atoms: Mg with Zn, 0.04 to 0.15; Mg with Cd, 0.28 to 0.52; Mg with Ba, 2.92 to 3.66; Zn with Cd, 0.38 to 0.64; Zn with Ba, 1.71 to 2.95; Cd with Ba, 1.46 to 2.35.
In S106, in a cell of 60 atoms: Mg with Zn, -0.09 to 0.10; Mg with Cd, 0.59 to 0.83; Mg with Ba, 0.94 to 2.77; Zn with Cd, 0.38 to 0.77; Zn with Ba, 0.17 to 3.49; Cd with Ba, 0.29 to 1.13.
In S121, in a cell of 60 atoms: Mg with Zn, -0.11 to 0.12; Mg with Cd, 0.55 to 0.82; Mg with Ba, -0.26 to 3.58; Zn with Cd, 0.48 to 0.87; Zn with Ba, 0.25 to 3.88; Cd with Ba, 0.46 to 1.01.
In S130, in a cell of 60 atoms: Mg with Zn, -0.05 to 0.13; Mg with Cd, -0.07 to 0.62; Mg with Ba, 2.53 to 4.05; Zn with Cd, -0.17 to 0.48; Zn with Ba, 1.36 to 3.89; Cd with Ba, 1.23 to 2.68.

## Framework F1

Framework F1 was taken from state S2. In its cell of 40 atoms, Mg, Zn and Cd share sites, which gives 900900 arrangements. With the shared sites taken as alike it has space group P21/m, and 8 symmetry operations map the cell on itself. 2412 distinct ones were relaxed. A lattice cluster expansion proposed most of them, by importance sampling, but every energy is the potential's own.

At 300 K, kT = 0.02585 eV. For F1, the 10 largest terms g exp(−ΔE/kT), with ΔE in eV for the cell of 40 atoms above its lowest ordering, and g the number of arrangements that an ordering stands for:
8 × exp(−0.0098/0.02585) = 5.476
8 × exp(−0.0184/0.02585) = 3.92
8 × exp(−0.0208/0.02585) = 3.573
4 × exp(−0.0105/0.02585) = 2.663
4 × exp(−0.0110/0.02585) = 2.614
8 × exp(−0.0352/0.02585) = 2.05
4 × exp(−0.0184/0.02585) = 1.966
4 × exp(−0.0185/0.02585) = 1.954
4 × exp(−0.0206/0.02585) = 1.806
4 × exp(−0.0315/0.02585) = 1.182
The other 2402 orderings add 6.79.
Z = 33.99, so F = −kT ln Z = -0.0912 eV for the cell, or -2.28 meV/atom. The mean ΔE is 0.0219 eV, so S = ln Z + ⟨ΔE⟩/kT = 3.526 + 0.847 = 4.373 k for the cell, against ln 900900 = 13.711 k for a random arrangement.

The lowest ordering of F1:
Cmc21; a 3.453, b 34.603, c 4.492, α 90.0, β 90.0, γ 90.0
Ba 4a 0.000 0.619 0.245
Mg 4a 0.500 0.558 0.752
Zn 4a 0.000 0.526 0.256
Cd 4a 0.000 0.821 0.243
Cd 4a 0.500 0.774 0.743
O 4a 0.500 0.776 0.243
O 4a 0.000 0.819 0.743
O 4a 0.500 0.556 0.231
O 4a 0.500 0.616 0.740
O 4a 0.500 0.969 0.229
Ba has 8 O at 2.77–2.85 Å; Mg has 5 O at 1.98–2.34 Å; Zn has 4 O at 1.96–2.13 Å; Cd has 5 or 6 O at 2.19–2.44 Å.
Volume 13.42 Å³/atom. Energy +1.1 meV/atom.

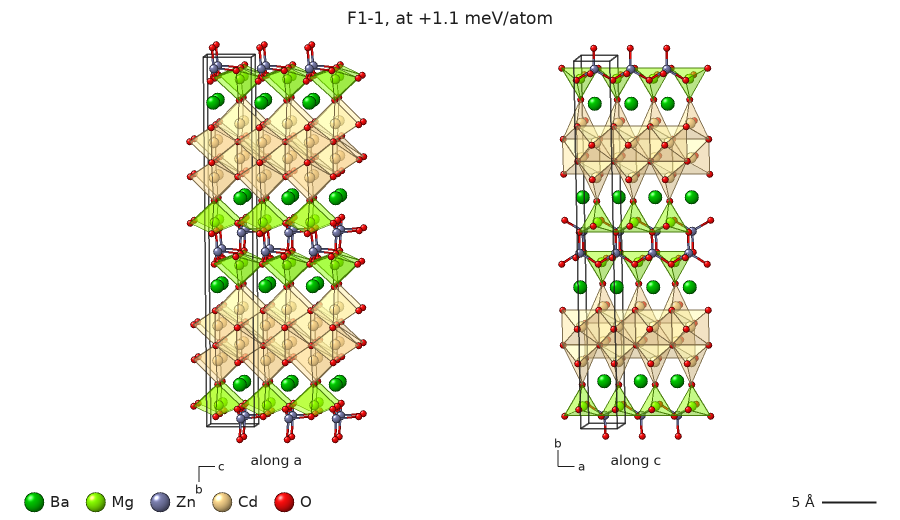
F1-1, at +1.1 meV/atom, seen along a (left) and along c (right), with its conventional cell outlined. Polyhedra are drawn round Mg and Cd, and the bonds of Ba are left out.

The special quasirandom structure of F1, relaxed:
P1; a 5.704, b 5.705, c 17.527, α 90.0, β 89.9, γ 76.1
Ba 0.865 0.367 0.248
Ba 0.126 0.628 0.746
Ba 0.379 0.877 0.246
Ba 0.615 0.115 0.746
Mg 0.623 0.616 0.628
Mg 0.875 0.376 0.062
Mg 0.119 0.618 0.945
Mg 0.879 0.870 0.128
Zn 0.117 0.620 0.562
Zn 0.874 0.375 0.446
Zn 0.360 0.368 0.128
Zn 0.123 0.133 0.628
Cd 0.364 0.382 0.367
Cd 0.627 0.613 0.866
Cd 0.627 0.118 0.558
Cd 0.367 0.875 0.449
Cd 0.879 0.867 0.366
Cd 0.378 0.864 0.059
Cd 0.619 0.124 0.949
Cd 0.111 0.128 0.867
O 0.879 0.372 0.565
O 0.869 0.844 0.626
O 0.112 0.139 0.376
O 0.110 0.616 0.449
O 0.110 0.127 0.125
O 0.371 0.378 0.241
O 0.881 0.386 0.949
O 0.118 0.609 0.064
O 0.619 0.614 0.742
O 0.880 0.861 0.877
O 0.359 0.867 0.575
O 0.366 0.386 0.625
O 0.632 0.613 0.377
O 0.632 0.133 0.436
O 0.652 0.627 0.127
O 0.882 0.874 0.242
O 0.356 0.855 0.937
O 0.635 0.141 0.074
O 0.113 0.124 0.741
O 0.355 0.380 0.876
Ba has 8 O at 2.68–2.95 Å; Mg has 5 O at 1.99–2.19 Å; Zn has 4 or 5 O at 1.97–2.23 Å; Cd has 5 O at 2.14–2.42 Å.
Volume 13.84 Å³/atom. Energy +29.9 meV/atom.

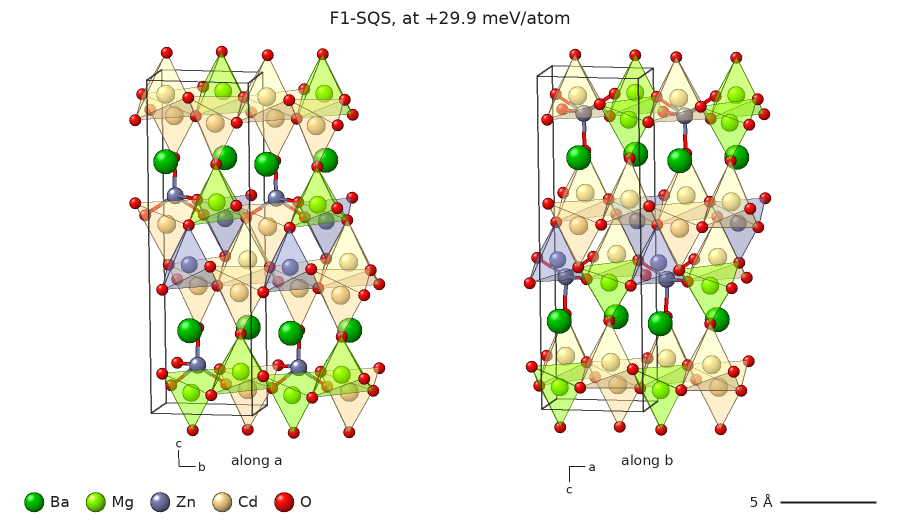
F1-SQS, at +29.9 meV/atom, seen along a (left) and along b (right), with its conventional cell outlined. Polyhedra are drawn round Mg, Zn and Cd where four to nine neighbours enclose it, and the bonds of Ba are left out.

## Framework F2

Framework F2 was taken from state S40. In its cell of 40 atoms, Mg, Zn and Cd share sites, which gives 900900 arrangements. With the shared sites taken as alike it has space group Amm2, and 4 symmetry operations map the cell on itself. 1303 distinct ones were relaxed. A lattice cluster expansion proposed most of them, by importance sampling, but every energy is the potential's own. In 1 the atoms left the framework as they relaxed.

At 300 K, kT = 0.02585 eV. For F2, the 10 largest terms g exp(−ΔE/kT), with ΔE in eV for the cell of 40 atoms above its lowest ordering, and g the number of arrangements that an ordering stands for:
4 × exp(−0.0131/0.02585) = 2.408
2 × exp(−0.0000/0.02585) = 2
2 × exp(−0.0002/0.02585) = 1.985
4 × exp(−0.0320/0.02585) = 1.162
4 × exp(−0.0451/0.02585) = 0.6994
140.5 × exp(−0.1427/0.02585) = 0.5625
4 × exp(−0.0536/0.02585) = 0.5038
4 × exp(−0.0536/0.02585) = 0.5038
1 × exp(−0.0208/0.02585) = 0.4466
1 × exp(−0.0301/0.02585) = 0.3124
The other 1293 orderings add 1.3.
Z = 11.88, so F = −kT ln Z = -0.0640 eV for the cell, or -1.60 meV/atom. The mean ΔE is 0.0331 eV, so S = ln Z + ⟨ΔE⟩/kT = 2.475 + 1.279 = 3.754 k for the cell, against ln 900900 = 13.711 k for a random arrangement.

At 900 K, kT = 0.07756 eV. For F2, the 10 largest terms g exp(−ΔE/kT), with ΔE in eV for the cell of 40 atoms above its lowest ordering, and g the number of arrangements that an ordering stands for:
140.5 × exp(−0.1427/0.07756) = 22.31
262.2 × exp(−0.2434/0.07756) = 11.37
355 × exp(−0.2725/0.07756) = 10.57
300.1 × exp(−0.2790/0.07756) = 8.217
115.8 × exp(−0.2324/0.07756) = 5.787
202.8 × exp(−0.2884/0.07756) = 4.922
139.9 × exp(−0.2665/0.07756) = 4.502
174.3 × exp(−0.2871/0.07756) = 4.302
4 × exp(−0.0131/0.07756) = 3.377
1600 × exp(−0.4790/0.07756) = 3.324
The other 1293 orderings add 181.5.
Z = 260.2, so F = −kT ln Z = -0.4313 eV for the cell, or -10.78 meV/atom. The mean ΔE is 0.3242 eV, so S = ln Z + ⟨ΔE⟩/kT = 5.561 + 4.180 = 9.741 k for the cell, against ln 900900 = 13.711 k for a random arrangement.

For F2 against temperature: the mean energy and the free energy of the arrangements (meV/atom above the lowest state, without vibrations), their entropy and heat capacity (k per atom), the lowest ordering's share, and the Warren–Cowley parameters of nearest shared sites (Mg-Zn, Mg-Cd, Zn-Cd), which are negative where unlike neighbours are commoner than by chance. Where the atoms' sizes differ much, that shell can miss the longer bonds, and since the parameters are normalised by the overall composition they can then pass their usual bounds. An ordering's symmetry copies count as arrangements here. A random arrangement's entropy is 0.343 k per atom.
100 K: E +5.0, F +4.6, S 0.052, C 0.023, lowest 39%, α -1.31 0.64 0.93
200 K: E +5.3, F +4.0, S 0.072, C 0.039, lowest 26%, α -1.26 0.65 0.87
300 K: E +5.8, F +3.3, S 0.094, C 0.074, lowest 17%, α -1.24 0.68 0.85; 6.1% rests on samples worth 2 independent ones
450 K: E +7.2, F +1.8, S 0.138, C 0.146, lowest 8.3%, α -1.13 0.67 0.76; 30% rests on samples worth 4 independent ones
600 K: E +9.3, F -0.2, S 0.184, C 0.162, lowest 3.6%, α -0.97 0.58 0.62; 57% rests on samples worth 10 independent ones
750 K: E +11.3, F -2.9, S 0.218, C 0.147, lowest 1.6%, α -0.84 0.48 0.49; 75% rests on samples worth 23 independent ones
900 K: E +13.0, F -5.9, S 0.244, C 0.127, lowest 0.8%, α -0.73 0.39 0.40; 84% rests on samples worth 45 independent ones
1050 K: E +14.6, F -9.1, S 0.262, C 0.110, lowest 0.4%, α -0.65 0.33 0.32; 89% rests on samples worth 77 independent ones
1200 K: E +15.9, F -12.6, S 0.275, C 0.095, lowest 0.2%, α -0.59 0.27 0.27; 93% rests on samples worth 115 independent ones
1500 K: E +18.0, F -20.0, S 0.294, C 0.072, lowest 0.1%, α -0.49 0.20 0.20; 96% rests on samples worth 189 independent ones
1800 K: E +19.7, F -27.7, S 0.306, C 0.056, lowest under 0.05%, α -0.43 0.15 0.15; 97% rests on samples worth 241 independent ones

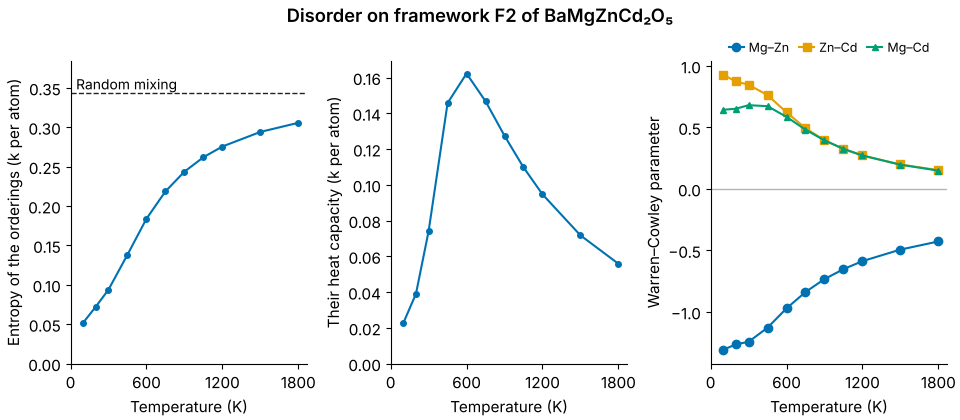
The orderings of framework F2 in equilibrium, without vibrations. Their entropy is 0.094 k per atom at 300 K and 0.244 at 900 K, against 0.343 for random mixing. A negative Warren–Cowley parameter means that unlike neighbours are commoner than by chance.

The lowest ordering of F2:
P1; a 5.743, b 5.744, c 17.407, α 90.1, β 90.0, γ 105.0
Ba 0.169 0.674 0.580
Ba 0.174 0.171 0.249
Ba 0.673 0.177 0.581
Ba 0.674 0.671 0.249
Mg 0.914 0.426 0.925
Mg 0.174 0.172 0.699
Mg 0.920 0.924 0.866
Mg 0.420 0.936 0.924
Zn 0.656 0.692 0.698
Zn 0.157 0.678 0.760
Zn 0.408 0.442 0.866
Zn 0.671 0.190 0.763
Cd 0.670 0.669 0.043
Cd 0.173 0.670 0.121
Cd 0.174 0.671 0.372
Cd 0.174 0.172 0.460
Cd 0.173 0.171 0.042
Cd 0.673 0.170 0.121
Cd 0.674 0.172 0.373
Cd 0.673 0.672 0.459
O 0.947 0.399 0.704
O 0.673 0.667 0.585
O 0.699 0.149 0.873
O 0.933 0.905 0.752
O 0.924 0.418 0.040
O 0.683 0.657 0.918
O 0.175 0.673 0.247
O 0.923 0.920 0.123
O 0.923 0.423 0.455
O 0.925 0.922 0.376
O 0.425 0.925 0.706
O 0.180 0.164 0.584
O 0.175 0.672 0.873
O 0.441 0.416 0.753
O 0.424 0.920 0.039
O 0.191 0.165 0.917
O 0.676 0.172 0.247
O 0.423 0.420 0.124
O 0.426 0.920 0.454
O 0.423 0.420 0.376
Ba has 8 O at 2.77–2.94 Å; Mg has 4 or 5 O at 1.96–2.31 Å; Zn has 4 O at 1.94–2.12 Å; Cd has 5 O at 2.17–2.30 Å.
Volume 13.86 Å³/atom. Energy +4.9 meV/atom.

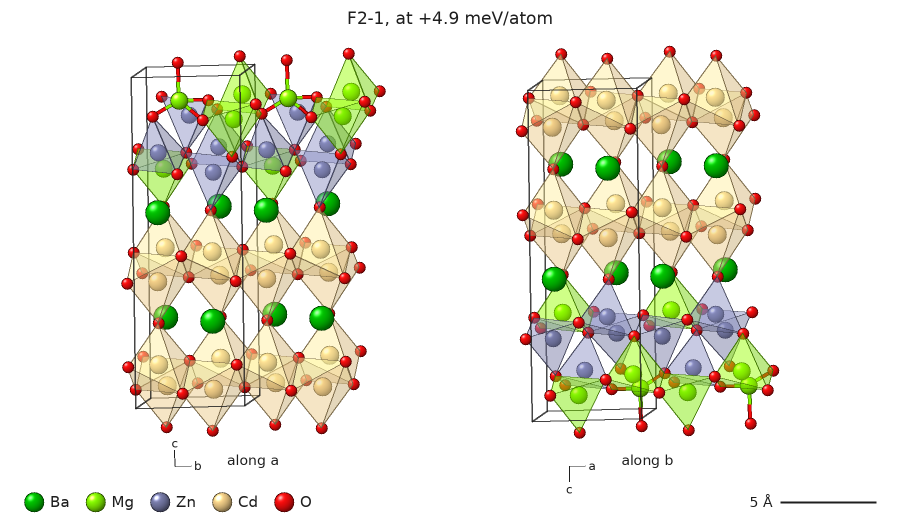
F2-1, at +4.9 meV/atom, seen along a (left) and along b (right), with its conventional cell outlined. Polyhedra are drawn round Mg, Zn and Cd where four to nine neighbours enclose it, and the bonds of Ba are left out.

The special quasirandom structure of F2, relaxed:
P1; a 5.694, b 5.720, c 17.563, α 90.0, β 89.9, γ 76.2
Ba 0.827 0.673 0.438
Ba 0.821 0.170 0.746
Ba 0.326 0.175 0.440
Ba 0.327 0.677 0.745
Mg 0.579 0.430 0.126
Mg 0.320 0.676 0.946
Mg 0.825 0.172 0.554
Mg 0.324 0.175 0.626
Zn 0.828 0.667 0.242
Zn 0.078 0.425 0.065
Zn 0.068 0.907 0.124
Zn 0.330 0.678 0.554
Cd 0.328 0.673 0.316
Cd 0.828 0.669 0.872
Cd 0.828 0.670 0.628
Cd 0.826 0.172 0.316
Cd 0.324 0.174 0.241
Cd 0.574 0.925 0.063
Cd 0.825 0.175 0.948
Cd 0.318 0.180 0.867
O 0.064 0.439 0.313
O 0.326 0.675 0.443
O 0.335 0.213 0.121
O 0.070 0.913 0.237
O 0.088 0.437 0.950
O 0.319 0.677 0.063
O 0.824 0.671 0.749
O 0.086 0.914 0.875
O 0.076 0.397 0.561
O 0.088 0.929 0.616
O 0.591 0.907 0.311
O 0.824 0.170 0.441
O 0.834 0.654 0.128
O 0.588 0.433 0.240
O 0.557 0.914 0.940
O 0.842 0.179 0.072
O 0.324 0.175 0.740
O 0.558 0.436 0.876
O 0.572 0.945 0.562
O 0.560 0.417 0.615
Ba has 8 O at 2.70–2.94 Å; Mg has 5 O at 1.98–2.17 Å; Zn has 4 or 5 O at 1.94–2.29 Å; Cd has 5 O at 2.12–2.38 Å.
Volume 13.89 Å³/atom. Energy +28.6 meV/atom.

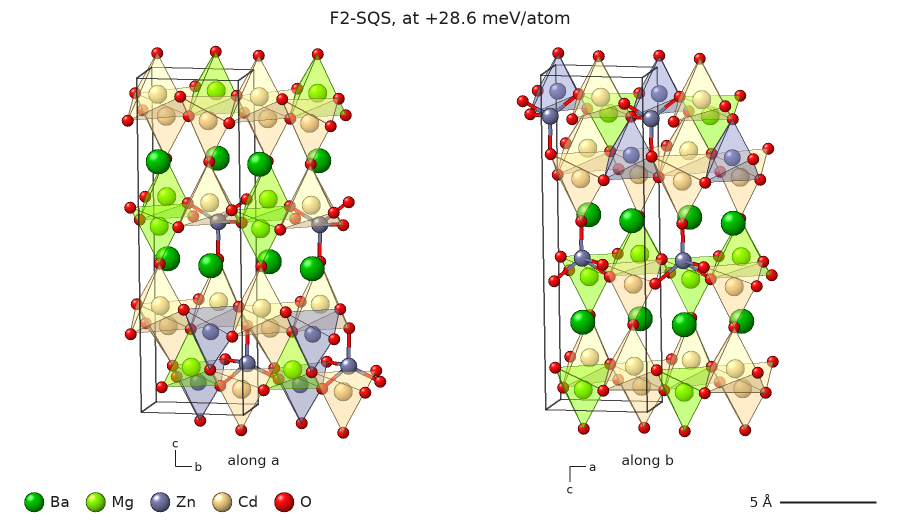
F2-SQS, at +28.6 meV/atom, seen along a (left) and along b (right), with its conventional cell outlined. Polyhedra are drawn round Mg, Zn and Cd where four to nine neighbours enclose it, and the bonds of Ba are left out.

## Framework F3

Framework F3 was taken from state S130. In its cell of 60 atoms, Mg, Zn and Cd share sites, which gives 2498640144 arrangements. With the shared sites taken as alike it has space group Cmmm, and 8 symmetry operations map the cell on itself. 1632 distinct ones were relaxed. A lattice cluster expansion proposed most of them, by importance sampling, but every energy is the potential's own.

At 300 K, kT = 0.02585 eV. For F3, the 10 largest terms g exp(−ΔE/kT), with ΔE in eV for the cell of 60 atoms above its lowest ordering, and g the number of arrangements that an ordering stands for:
8 × exp(−0.0000/0.02585) = 8
8 × exp(−0.0014/0.02585) = 7.584
43.31 × exp(−0.0457/0.02585) = 7.389
8 × exp(−0.0070/0.02585) = 6.112
8 × exp(−0.0082/0.02585) = 5.835
8 × exp(−0.0124/0.02585) = 4.96
8 × exp(−0.0128/0.02585) = 4.868
8 × exp(−0.0147/0.02585) = 4.53
8 × exp(−0.0160/0.02585) = 4.305
8 × exp(−0.0165/0.02585) = 4.226
The other 1622 orderings add 53.79.
Z = 111.6, so F = −kT ln Z = -0.1219 eV for the cell, or -2.03 meV/atom. The mean ΔE is 0.0351 eV, so S = ln Z + ⟨ΔE⟩/kT = 4.715 + 1.358 = 6.073 k for the cell, against ln 2498640144 = 21.639 k for a random arrangement.

At 900 K, kT = 0.07756 eV. For F3, the 10 largest terms g exp(−ΔE/kT), with ΔE in eV for the cell of 60 atoms above its lowest ordering, and g the number of arrangements that an ordering stands for:
5.07e+04 × exp(−0.5388/0.07756) = 48.74
2663 × exp(−0.3167/0.07756) = 44.88
2.188e+04 × exp(−0.4934/0.07756) = 37.74
1727 × exp(−0.3001/0.07756) = 36.06
9087 × exp(−0.4350/0.07756) = 33.31
426.4 × exp(−0.2029/0.07756) = 31.18
7483 × exp(−0.4254/0.07756) = 31.04
1.874e+04 × exp(−0.4984/0.07756) = 30.35
1.231e+04 × exp(−0.4659/0.07756) = 30.29
4058 × exp(−0.3809/0.07756) = 29.88
The other 1622 orderings add 3596.
Z = 3950, so F = −kT ln Z = -0.6423 eV for the cell, or -10.70 meV/atom. The mean ΔE is 0.4857 eV, so S = ln Z + ⟨ΔE⟩/kT = 8.281 + 6.262 = 14.544 k for the cell, against ln 2498640144 = 21.639 k for a random arrangement.

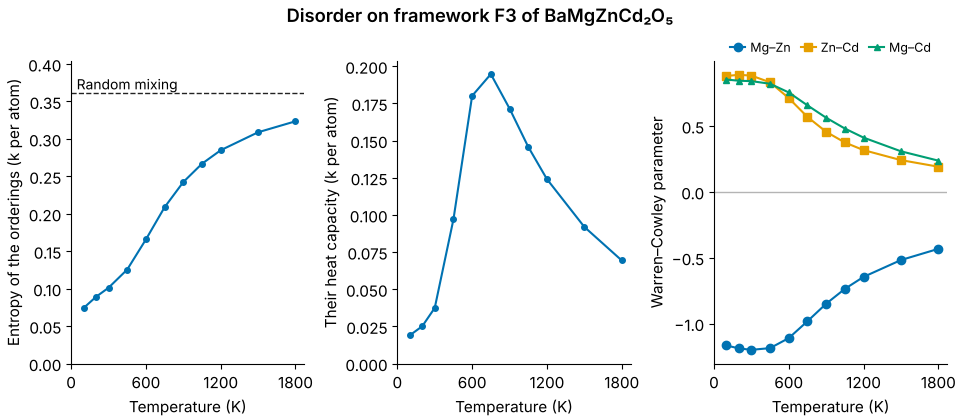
The orderings of framework F3 in equilibrium, without vibrations. Their entropy is 0.101 k per atom at 300 K and 0.242 at 900 K, against 0.361 for random mixing. A negative Warren–Cowley parameter means that unlike neighbours are commoner than by chance.

The lowest ordering of F3:
P1; a 5.742, b 5.745, c 26.214, α 86.0, β 86.1, γ 74.9
Ba 0.770 0.574 0.272
Ba 0.218 0.523 0.493
Ba 0.661 0.468 0.716
Ba 0.267 0.078 0.272
Ba 0.717 0.023 0.493
Ba 0.162 0.968 0.716
Mg 0.075 0.369 0.042
Mg 0.292 0.598 0.193
Mg 0.861 0.660 0.932
Mg 0.348 0.650 0.971
Mg 0.568 0.373 0.081
Mg 0.563 0.880 0.045
Zn 0.052 0.856 0.080
Zn 0.798 0.590 0.152
Zn 0.282 0.105 0.151
Zn 0.770 0.080 0.193
Zn 0.334 0.153 0.933
Zn 0.822 0.139 0.970
Cd 0.738 0.544 0.410
Cd 0.252 0.559 0.352
Cd 0.697 0.502 0.577
Cd 0.182 0.488 0.633
Cd 0.140 0.447 0.801
Cd 0.627 0.431 0.855
Cd 0.238 0.045 0.410
Cd 0.751 0.058 0.353
Cd 0.197 0.003 0.577
Cd 0.682 0.988 0.633
Cd 0.640 0.946 0.801
Cd 0.126 0.934 0.853
O 0.056 0.873 0.156
O 0.279 0.587 0.269
O 0.340 0.653 0.046
O 0.067 0.372 0.189
O 0.824 0.625 0.077
O 0.719 0.522 0.493
O 0.933 0.239 0.632
O 0.000 0.307 0.355
O 0.946 0.752 0.578
O 0.989 0.794 0.408
O 0.879 0.685 0.855
O 0.126 0.425 0.968
O 0.162 0.468 0.717
O 0.634 0.434 0.937
O 0.889 0.199 0.799
O 0.570 0.367 0.157
O 0.776 0.079 0.268
O 0.844 0.142 0.045
O 0.540 0.850 0.188
O 0.344 0.153 0.078
O 0.218 0.022 0.493
O 0.433 0.739 0.632
O 0.503 0.810 0.356
O 0.446 0.252 0.578
O 0.487 0.296 0.408
O 0.376 0.183 0.856
O 0.593 0.910 0.968
O 0.660 0.968 0.717
O 0.100 0.915 0.936
O 0.393 0.695 0.800
Ba has 8 O at 2.77–2.94 Å; Mg has 4 or 5 O at 1.95–2.31 Å; Zn has 4 O at 1.93–2.14 Å; Cd has 5 O at 2.17–2.30 Å.
Volume 13.87 Å³/atom. Energy 0.0 meV/atom.

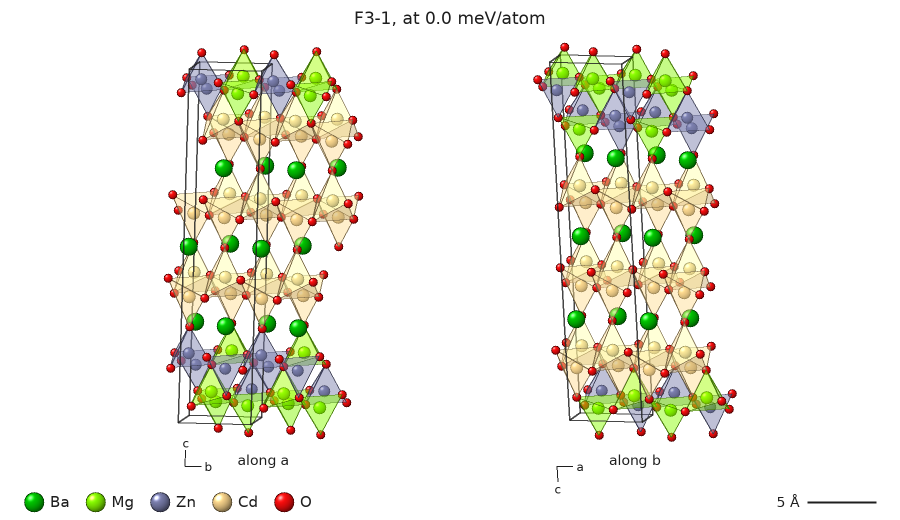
F3-1, at 0.0 meV/atom, seen along a (left) and along b (right), with its conventional cell outlined. Polyhedra are drawn round Mg, Zn and Cd, and the bonds of Ba are left out.

The special quasirandom structure of F3, relaxed:
P1; a 5.714, b 5.726, c 26.262, α 86.0, β 86.3, γ 76.5
Ba 0.430 0.234 0.705
Ba 0.476 0.784 0.497
Ba 0.533 0.341 0.289
Ba 0.923 0.728 0.707
Ba 0.978 0.283 0.496
Ba 0.027 0.834 0.290
Mg 0.123 0.924 0.929
Mg 0.498 0.305 0.417
Mg 0.551 0.865 0.208
Mg 0.555 0.370 0.165
Mg 0.051 0.356 0.211
Mg 0.847 0.151 0.047
Zn 0.461 0.266 0.570
Zn 0.334 0.138 0.089
Zn 0.334 0.630 0.048
Zn 0.114 0.408 0.970
Zn 0.953 0.757 0.575
Zn 0.011 0.316 0.366
Cd 0.391 0.196 0.844
Cd 0.612 0.913 0.972
Cd 0.402 0.714 0.792
Cd 0.443 0.754 0.626
Cd 0.508 0.820 0.365
Cd 0.624 0.423 0.927
Cd 0.898 0.692 0.845
Cd 0.912 0.202 0.792
Cd 0.949 0.247 0.625
Cd 0.996 0.803 0.419
Cd 0.065 0.870 0.163
Cd 0.832 0.635 0.091
O 0.143 0.943 0.849
O 0.423 0.736 0.709
O 0.346 0.668 0.972
O 0.658 0.958 0.791
O 0.348 0.175 0.928
O 0.481 0.288 0.493
O 0.752 0.083 0.373
O 0.707 0.996 0.616
O 0.245 0.079 0.412
O 0.225 0.028 0.575
O 0.319 0.131 0.168
O 0.602 0.933 0.053
O 0.525 0.844 0.283
O 0.576 0.390 0.087
O 0.789 0.119 0.206
O 0.645 0.446 0.843
O 0.922 0.233 0.708
O 0.884 0.159 0.971
O 0.158 0.458 0.789
O 0.902 0.672 0.929
O 0.977 0.782 0.501
O 0.265 0.548 0.373
O 0.192 0.510 0.616
O 0.753 0.533 0.411
O 0.698 0.505 0.576
O 0.794 0.603 0.175
O 0.100 0.379 0.047
O 0.029 0.334 0.289
O 0.103 0.893 0.081
O 0.304 0.591 0.207
Ba has 8 O at 2.70–2.97 Å; Mg has 4 or 5 O at 1.95–2.26 Å (uncounted ones from 2.35); Zn has 4 or 5 O at 1.92–2.27 Å; Cd has 5 O at 2.13–2.41 Å.
Volume 13.87 Å³/atom. Energy +24.0 meV/atom.

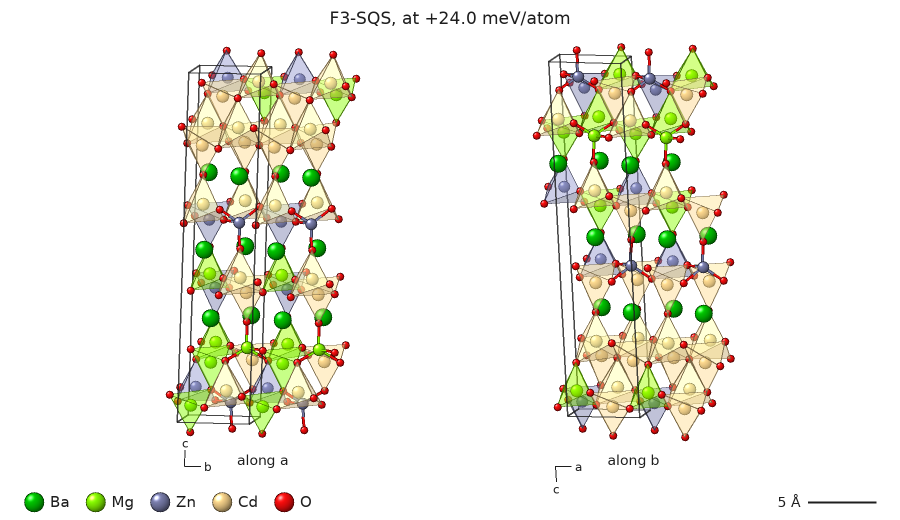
F3-SQS, at +24.0 meV/atom, seen along a (left) and along b (right), with its conventional cell outlined. Polyhedra are drawn round Mg, Zn and Cd where four to nine neighbours enclose it, and the bonds of Ba are left out.

## Competing phases

480 phases of these elements were relaxed in the same potential. They are known or predicted structures, some with an element swapped. The lowest mixture of them with the composition BaMgZnCd2O5, by shares of the atoms, with formation energies in eV per atom:
0.4000 of CdO (Fm-3m), -1.2788
0.2000 of MgO (Fm-3m), -3.0945
0.4000 of BaZnO2 (Cmcm), -2.3546
The mixture's formation energy is -2.0722 and that of the lowest state of BaMgZnCd2O5 is -2.0177 eV per atom, so the crystal lies 54.5 meV/atom above the mixture at 0 K, without zero-point energy. At 0 K in this potential, BaMgZnCd2O5 is unstable against decomposition into CdO, MgO and BaZnO2. A competing phase that the list lacks would raise that height.

Other phases, with the space group that each started in, its formation energy in eV per atom and its height in meV per atom above that mixture's plane, which isn't unique, as the mixture has fewer phases than elements:
BaO2 (I4/mmm) -2.172, 0
ZnO (P63mc) -1.772, 0
BaCdO2 (Pnma) -2.108, 0
BaZnO2 (P3121) -2.352, +2
Mg31ZnO32 (Pm-3m) -3.050, +3
Ba2ZnO3 (C2/c) -2.544, +5
Mg15ZnO16 (P4/mmm) -3.006, +6
Mg10ZnO11 (P-1) -2.966, +8
BaZn2O3 (Immm) -2.148, +13
MgZn7O8 (P3m1) -1.923, +14
ZnO (F-43m) -1.757, +15
Mg5ZnO6 (C2/m) -2.859, +15
Mg30ZnCdO32 (P4/mmm) -2.979, +18
Mg4ZnO5 (C2/m) -2.811, +19
Mg3ZnO4 (Pm-3m) -2.740, +24
Mg3ZnO4 (Cmmm) -2.740, +24
MgZn4O5 (P3m1) -2.012, +24
Mg3ZnO4 (P4/mmm) -2.739, +25
MgZn3O4 (Cm) -2.074, +29
Zn3CdO4 (Pmn21) -1.619, +30
BaO2 (Pnma) -2.139, +32
Ba2CdO3 (Pnma) -2.352, +33
Mg2ZnO3 (P-3m1) -2.621, +33
ZnO (P42/mnm) -1.739, +33
Mg14ZnCdO16 (P4/mmm) -2.860, +38
Mg14ZnCdO16 (Pmmm) -2.860, +39
MgO (P63/mmc) -3.048, +46
ZnCdO2 (Pna21) -1.478, +48
MgZnO2 (R-3m) -2.385, +49
MgCd4O5 (I4/m) -1.592, +50
CdO (Cmcm) -1.225, +54
ZnO (P63/mmc) -1.716, +56
Zn2CdO3 (Cc) -1.551, +57
MgZn2O3 (Cc) -2.155, +58
Mg5CdO6 (C2/m) -2.734, +58
Zn3CdO4 (P3m1) -1.590, +59
MgZnO2 (P3m1) -2.373, +61
Mg2CdO3 (P-3m1) -2.428, +62
Ba2CdO3 (C2/c) -2.320, +64
MgZn2O3 (P-3m1) -2.149, +64
MgCd3O4 (Cmmm) -1.666, +66
ZnCd3O4 (Pmn21) -1.334, +68
MgO (P63/mmc) -3.026, +68
MgCdO2 (R-3m) -2.118, +69
MgO (R-3m) -3.025, +70
Mg6ZnCdO8 (P4/mmm) -2.624, +78
Mg2ZnO3 (Cmc21) -2.575, +79
BaCdO2 (P3121) -2.027, +80
BaO2 (P21/c) -2.090, +82
Mg3CdO4 (Cmmm) -2.558, +83
BaMg2O3 (Immm) -2.958, +84
ZnCd2O3 (Imm2) -1.356, +87
BaO (Fm-3m) -2.844, +93
Ba2MgO3 (C2/c) -2.886, +104
BaO (Cmcm) -2.828, +109
BaMgO2 (P3121) -2.900, +116
BaO (P63/mmc) -2.816, +121
BaO (P4/nmm) -2.707, +230
MgO2 (Pa-3) -1.981, +296
Cd4O3 (R-3m) -1.034, +336
CdO2 (Pa-3) -0.702, +364
BaO4 (P21/c) -1.177, +383
BaO6 (C2/c) -0.745, +553
O2 (C2/m) 0.000, +642
O2 (P41212) 0.003, +645
BaO10 (P4/mcc) -0.359, +701
BaO10 (P4/mmm) -0.345, +714
Ba3O2 (I41md) -2.151, +1245
Ba2O (Ibam) -1.846, +1856
Ba2O (P4/nmm) -1.801, +1901
Cd (P63/mmc) 0.000, +1916
Cd (P63/mmc) 0.007, +1923
Cd (R-3m) 0.015, +1931
Cd (Fm-3m) 0.017, +1932
ZnCd15 (P-6m2) 0.012, +1989
BaCd13 (Fm-3c) -0.162, +1990
BaCd11 (I41/amd) -0.192, +2000
BaCd11 (Pm-3m) -0.172, +2019
BaCd12 (I4/mmm) -0.146, +2025
ZnCd8 (I4/mmm) 0.036, +2061
Ba2Cd17 (R-3m) -0.202, +2063
ZnCd7 (I4/mmm) 0.038, +2077
Zn2Cd13 (P-1) 0.034, +2081
ZnCd5 (P-6m2) 0.027, +2107
ZnCd5 (Cm) 0.028, +2108
ZnCd5 (P-62m) 0.029, +2109
BaCd7 (Immm) -0.188, +2142
ZnCd4 (Fmmm) 0.046, +2159
BaZn2Cd9 (I41/amd) -0.182, +2174
BaCd6 (Pnma) -0.211, +2178
ZnCd3 (P-6m2) 0.041, +2204
ZnCd3 (Imm2) 0.042, +2204
MgZnCd14 (Amm2) 0.008, +2212
BaCd5 (P6/mmm) -0.252, +2216
BaCd5 (Cmcm) -0.245, +2223
Ba2MgCd16 (R3m) -0.203, +2253
Ba7Cd31 (P-6m2) -0.251, +2275
ZnCd2 (P-3m1) 0.036, +2280
ZnCd2 (C2/m) 0.040, +2285
ZnCd2 (C2/c) 0.047, +2292
BaMgCd11 (C2/m) -0.155, +2295
MgCd8 (I4/mmm) -0.009, +2310
BaCd4 (I4/mmm) -0.263, +2316
Ba3Cd11 (Immm) -0.288, +2338
MgCd7 (Fm-3m) -0.008, +2361
Ba2Cd7 (R-3m) -0.267, +2385
Mg2Cd13 (P-1) -0.009, +2390
Ba3CdO (Pnma) -1.244, +2407
ZnCd (C2/m) 0.035, +2444
Ba2Mg2Cd15 (R-3m) -0.202, +2445
MgCd6 (P4/mmm) 0.015, +2450
BaCd3 (Pnma) -0.294, +2450
Mg2Cd11 (Pm-3) 0.005, +2479
Zn7Cd6 (R-3m) 0.040, +2487
MgCd5 (P-62m) -0.030, +2490
MgCd5 (Cm) -0.020, +2500
BaCd3 (P63/mmc) -0.230, +2515
MgCd5 (P-6m2) -0.004, +2517
Ba3Cd8 (Immm) -0.289, +2530
BaMg2Cd10 (Fmmm) -0.156, +2573
Mg3Cd13 (Amm2) -0.019, +2577
BaMg2Cd9 (I41/amd) -0.197, +2600
Mg7Cd31 (P-6m2) 0.020, +2604
Ba3MgCd10 (Immm) -0.279, +2606
Zn2Cd (P63/mmc) 0.033, +2607
MgCd4 (I4/m) -0.025, +2617
Zn2Cd (Cmcm) 0.050, +2623
BaCd2 (Imma) -0.339, +2682
Ba2MgCd7 (P-4m2) -0.253, +2688
BaCd2 (P6/mmm) -0.320, +2701
BaCd2 (P63/mmc) -0.319, +2702
Zn3Cd (P63/mmc) 0.048, +2704
Mg2Cd7 (P-31m) -0.017, +2706
Zn3Cd (C2/m) 0.053, +2708
Mg3Cd11 (Immm) 0.015, +2709
Ba4Cd2O (P21/m) -0.915, +2713
Zn7Cd2 (C2/m) 0.045, +2728
Zn13Cd3 (Amm2) 0.041, +2758
MgCd3 (P63/mmc) -0.057, +2766
MgCd3 (Pm-3m) -0.047, +2776
Zn5Cd (Cm) 0.039, +2776
Zn5Cd (Amm2) 0.040, +2777
Zn5Cd (P-6m2) 0.040, +2778
MgCd3 (I4/mmm) -0.039, +2784
Ba2Mg4Cd13 (R3m) -0.222, +2807
Zn7Cd (P-6m2) 0.033, +2812
Ba2MgCd6 (P-3m1) -0.241, +2815
Zn8Cd (I4/mmm) 0.049, +2841
BaMg3Cd9 (C2/m) -0.162, +2846
Zn15Cd (P-6m2) 0.018, +2858
Ba3Mg2Cd9 (Immm) -0.285, +2860
Mg3Cd8 (C2/m) -0.041, +2865
Zn17Cd2 (R-3m) 0.079, +2878
BaZn13 (Fm-3c) -0.188, +2881
Zn11Cd (I41/amd) 0.068, +2888
Zn12Cd (I4/mmm) 0.073, +2899
Zn (P63/mmc) 0.000, +2902
Zn (R-3m) 0.007, +2909
BaZn11 (I41/amd) -0.183, +2914
Mg2Cd5 (Ibam) -0.030, +2923
Zn (Fm-3m) 0.026, +2928
Ba4CdO (P21/m) -0.983, +2931
Ba2Cd3 (Cmcm) -0.298, +2944
Mg3Cd7 (C2/m) -0.050, +2955
Ba2Zn17 (R-3m) -0.160, +2988
Ba2Mg5Cd12 (R-3m) -0.214, +3007
BaZn5 (Cmcm) -0.230, +3060
MgCd2 (C2/c) -0.066, +3060
BaZn5 (Pnma) -0.230, +3061
MgCd2 (Cmcm) -0.064, +3062
MgCd2 (Cmcm) -0.059, +3067
MgCd2 (Cmcm) -0.053, +3073
Ba3Mg2Cd7 (R-3m) -0.263, +3087
BaZn5 (P6/mmm) -0.181, +3110
MgZn13 (Fm-3c) 0.025, +3116
MgZn12 (I4/mmm) 0.012, +3118
Ba3Mg3Cd8 (Immm) -0.266, +3138
Ba4ZnO (Cmcm) -0.931, +3148
BaZn4 (I4/mmm) -0.183, +3186
Mg2Zn17 (R-3m) 0.007, +3188
BaMg2Cd4 (I4/mmm) -0.233, +3193
MgZn8 (I4/mmm) 0.004, +3200
Mg3Cd5 (Cmmm) -0.058, +3220
Ba3Zn11 (Immm) -0.163, +3238
Ba3MgO (Pm-3m) -1.135, +3242
Mg2Zn11 (Pm-3) -0.056, +3254
BaCd (Pm-3m) -0.319, +3255
Ba2Mg2Zn15 (R-3m) -0.161, +3265
BaZn3 (Pmmn) -0.191, +3294
Mg2Cd3 (P21/m) -0.073, +3295
MgZn5 (P-62m) -0.019, +3324
MgZn5 (C2/m) -0.018, +3325
MgZn5 (Pnma) -0.005, +3338
BaZn3 (P63/mmc) -0.145, +3339
Mg2Cd3 (R-3m) -0.025, +3343
Ba3Zn8 (Immm) -0.191, +3347
MgZn5 (P6/mmm) 0.004, +3347
Ba6ZnCd5 (Cmmm) -0.294, +3362
BaMg4Cd6 (P-6) -0.158, +3379
Ba5ZnCd4 (P4/mmm) -0.290, +3382
Mg5Cd7 (C2/m) -0.046, +3383
Mg3Cd4 (Immm) -0.064, +3408
Ba4ZnCd3 (P4/mmm) -0.283, +3414
BaMg5Cd7 (Imm2) -0.144, +3423
Mg3Zn11 (Immm) -0.030, +3439
Mg2Zn7 (R-3m) -0.044, +3446
BaMg2Cd3 (Cmcm) -0.226, +3453
Ba6Cd5 (Immm) -0.264, +3460
Ba2MgZn7 (P-4m2) -0.170, +3463
Ba3ZnCd2 (P4/mmm) -0.271, +3467
BaZn2 (C2/c) -0.202, +3476
BaZn2 (Imma) -0.202, +3476
Mg4Cd5 (I4/mmm) -0.047, +3482
BaZn2 (P6/mmm) -0.194, +3485
MgZn3 (C2/m) -0.065, +3498
BaZn2 (P63/mmc) -0.180, +3498
MgZn3 (P63/mmc) -0.053, +3510
Mg5Cd6 (Immm) -0.048, +3518
Ba5Cd4 (C2/m) -0.224, +3534
Ba2ZnCd (Fm-3m) -0.244, +3577
Ba4Cd3 (R-3m) -0.228, +3582
Ba3Mg2Cd4 (C2/m) -0.241, +3587
Ba6MgCd5 (Immm) -0.276, +3600
Mg2Zn5 (Ibam) -0.055, +3603
Ba3MgZn7 (Cmcm) -0.163, +3615
MgCd (Pmma) -0.091, +3640
BaMg4Zn9 (I4/mcm) -0.181, +3643
Ba2Zn3 (Immm) -0.187, +3647
Ba3Cd2 (P4/mmm) -0.253, +3652
MgCd (P4/mmm) -0.078, +3653
MgCd (Pm-3m) -0.077, +3654
MgZn2 (P63/mmc) -0.120, +3664
Ba5MgCd4 (P4/mmm) -0.272, +3665
MgZn2 (Fd-3m) -0.109, +3674
Ba3Cd2 (P42/mnm) -0.223, +3683
BaMg6Cd6 (Immm) -0.156, +3691
MgZn2 (Imma) -0.077, +3707
Ba2Mg5Zn12 (R-3m) -0.135, +3708
Ba2MgCd2 (C2/m) -0.239, +3730
Ba5Cd3 (P4/mmm) -0.250, +3738
Ba3Zn4 (Cmcm) -0.163, +3738
BaMgZn3 (P42/mmc) -0.150, +3747
Mg4Zn7 (C2/m) -0.114, +3750
Ba2Mg5Cd5 (Pmmm) -0.210, +3771
Ba4MgCd3 (P4/mmm) -0.254, +3774
Ba5Cd3 (I4/mcm) -0.209, +3779
Ba5Zn6 (Cmmm) -0.165, +3796
Ba3Mg3Zn8 (Immm) -0.166, +3803
BaMg2Cd2 (I4/mmm) -0.215, +3817
Mg6Cd5 (Cmmm) -0.057, +3839
Mg5Cd4 (I4/mmm) -0.047, +3886
BaZn (Pm-3m) -0.180, +3887
Mg2Zn3 (Cmce) -0.066, +3894
Ba3ZnCd (Cmcm) -0.206, +3897
Ba2Cd (I4/mmm) -0.229, +3898
BaZn (P63/mmc) -0.167, +3900
BaZn (Pnma) -0.158, +3909
BaZn (Cmcm) -0.157, +3910
Mg2ZnCd (Fm-3m) -0.057, +3921
Mg4Cd3 (Immm) -0.062, +3928
Ba2Mg3Zn6 (Cmmm) -0.119, +3928
Ba3MgCd2 (P4/mmm) -0.240, +3939
Ba3Mg4Cd4 (Immm) -0.199, +3941
Ba2Cd (Cmcm) -0.172, +3955
BaMg7Cd5 (Imm2) -0.149, +3977
Mg7Cd5 (C2/m) -0.046, +3988
BaMgZn2 (Pnma) -0.150, +3996
BaMg2Zn3 (Cmcm) -0.169, +4003
Mg21Zn25 (R-3c) -0.102, +4008
BaMgCd (P4/nmm) -0.222, +4010
Mg5Zn6 (Cmmm) -0.080, +4024
BaMg6Cd4 (P-6m2) -0.166, +4032
Mg6Zn7 (R-3m) -0.083, +4040
Mg3Cd2 (I4/mmm) -0.051, +4043
Mg3Cd2 (P42/mnm) -0.043, +4051
Ba5Zn4 (C2/m) -0.122, +4074
BaMg3Cd2 (P6/mmm) -0.188, +4096
Ba4ZnCd (P4/mmm) -0.186, +4105
Ba3Mg2Zn4 (C2/m) -0.154, +4112
Ba4Zn3 (R-3m) -0.115, +4119
Mg5Cd3 (Cmmm) -0.059, +4126
MgZn (Fd-3m) -0.093, +4131
Ba3MgZn3 (Cmcm) -0.147, +4131
Ba6MgZn5 (Cmmm) -0.155, +4133
Mg5Cd3 (P63/mcm) -0.050, +4135
MgZn (Cmcm) -0.087, +4138
Ba5Cd2 (C2/c) -0.146, +4139
Ba3Zn2 (P4/mmm) -0.143, +4156
MgZn (R-3m) -0.061, +4163
Mg5Cd3 (I4/mcm) -0.022, +4163
MgZn (P63/mmc) -0.058, +4167
Ba2Mg12Cd7 (P-6) -0.138, +4169
Ba5MgZn4 (P4/mmm) -0.159, +4173
BaMg6Zn6 (Immm) -0.126, +4176
Ba5Zn3 (P4/mmm) -0.153, +4205
Ba2MgZn2 (C2/c) -0.151, +4212
BaMg4Zn4 (P42/nmc) -0.112, +4225
Ba2Mg3Cd2 (C2/m) -0.183, +4236
Ba2Mg5Zn5 (Pmmm) -0.150, +4242
Ba3Cd (P4/mmm) -0.157, +4246
Ba5Zn3 (I4/mcm) -0.109, +4250
Mg2Cd (P-62m) -0.078, +4258
Ba3Mg7Cd4 (C2/m) -0.180, +4262
BaMg8Cd4 (I4/mmm) -0.140, +4265
BaMg2Zn2 (I4/mmm) -0.156, +4270
Mg2Cd (Pnma) -0.063, +4273
Mg2Cd (Cmcm) -0.061, +4276
Mg2Cd (C2/c) -0.055, +4281
Ba3Mg2Zn3 (Cmcm) -0.144, +4293
Ba2MgCd (Fm-3m) -0.187, +4294
Mg6Zn5 (C2/m) -0.040, +4305
Ba2Zn (I4/mmm) -0.146, +4309
Ba3Cd (P63/mmc) -0.055, +4347
Mg5Zn4 (C2/m) -0.017, +4354
Mg4Zn3 (P6/mmm) -0.053, +4361
Ba3MgZn2 (P4/mmm) -0.145, +4363
Mg6ZnCd2 (P-62m) -0.078, +4368
Ba3Mg4Zn4 (Immm) -0.128, +4371
BaMg2Cd (Cmcm) -0.175, +4386
BaMg7Zn5 (Imm2) -0.115, +4390
Ba6ZnCd (I4/mmm) -0.123, +4403
Mg7Cd3 (C2/m) -0.048, +4409
Mg3Zn2 (P42/mnm) -0.076, +4413
Mg7Zn5 (C2/m) -0.029, +4416
BaMg6Zn4 (P-6m2) -0.139, +4418
Ba2Mg12Cd5 (R-3m) -0.136, +4422
BaMgZn (C2/m) -0.131, +4429
Mg3Zn2 (Immm) -0.044, +4445
Ba4Cd (I4/mmm) -0.120, +4449
BaMg5Cd2 (Immm) -0.137, +4463
BaMg3Zn2 (P6/mmm) -0.146, +4467
Mg5Cd2 (C2/m) -0.036, +4473
Ba5Mg4Zn4 (I4/m) -0.137, +4475
Ba3MgCd (Cmcm) -0.154, +4477
Ba5Zn2 (C2/c) -0.073, +4493
Mg5Zn3 (P63/mcm) -0.056, +4500
Mg5Zn3 (I4/mcm) -0.042, +4514
Ba2Mg12Zn7 (P-6) -0.107, +4528
Ba8MgCd2 (C2/m) -0.106, +4551
Ba3Zn (P4/mmm) -0.094, +4556
BaMg9Cd3 (C2/m) -0.121, +4564
Ba2Mg3Zn2 (C2/m) -0.134, +4568
BaMg6Cd2 (P4/mmm) -0.126, +4579
Mg3Cd (P63/mmc) -0.059, +4580
Ba4MgCd (P4/mmm) -0.143, +4588
Mg3Cd (Pm-3m) -0.044, +4595
Ba5Cd (C2/m) -0.083, +4596
BaMg8Zn4 (I4/mmm) -0.110, +4599
Ba2MgZn (P4/mmm) -0.129, +4600
Mg3Cd (Pmm2) -0.038, +4601
Mg2Zn (I4/mcm) -0.063, +4602
Ba3Mg7Zn4 (C2/m) -0.119, +4605
Mg3Cd (I4/mmm) -0.033, +4606
Ba3Zn (Imm2) -0.036, +4613
Mg2Zn (Pnma) -0.051, +4614
Ba3Mg2Cd (P4/mmm) -0.162, +4622
BaMg4Zn2 (Cmmm) -0.121, +4625
Mg2Zn (I4/mmm) -0.033, +4632
BaMg6Zn3 (P21/m) -0.088, +4634
Mg2Zn (Cmcm) -0.028, +4638
Ba2Mg3Cd (P63/mmc) -0.181, +4655
Ba5Cd (Cmmm) -0.021, +4658
BaMg2Zn (Cmcm) -0.142, +4665
Ba2Mg3Cd (R-3m) -0.160, +4677
Ba4Zn (I4/mmm) -0.067, +4698
BaMg5Zn2 (Immm) -0.126, +4721
Ba3Mg7Cd2 (R-3m) -0.141, +4722
Mg7Zn3 (C2/m) -0.027, +4726
Ba2Mg12Zn5 (R-3m) -0.092, +4726
Mg7Cd2 (P-31m) -0.013, +4727
Ba3MgZn (Cmcm) -0.087, +4742
Mg6ZnCd (Amm2) -0.014, +4748
Ba13Cd2 (P-1) -0.038, +4751
Mg5Zn2 (C2/c) -0.028, +4763
Ba6MgCd (I4/mmm) -0.089, +4768
BaMg9Cd2 (I41/amd) -0.126, +4789
Ba5Zn (P4/mmm) -0.051, +4792
Ba4Mg3Cd (P4/mmm) -0.143, +4793
Ba4MgZn (P4/mmm) -0.098, +4798
Mg4Cd (I4/m) -0.021, +4800
Ba2Mg14Cd3 (R-3m) -0.131, +4809
BaMg9Zn3 (C2/m) -0.093, +4820
BaMg6Zn2 (P4/mmm) -0.099, +4825
Ba3Mg2Zn (P4/mmm) -0.112, +4837
Mg3Zn (Cmcm) -0.045, +4841
Mg13Cd3 (Amm2) -0.017, +4849
Mg3Zn (P63/mmc) -0.022, +4864
BaMg10Cd2 (Fmmm) -0.092, +4872
Mg3Zn (R32) -0.007, +4879
Mg3Zn (Pm-3m) -0.003, +4882
Ba14ZnCd (Amm2) 0.006, +4885
Ba5Mg4Cd (P4/mmm) -0.131, +4895
Ba3Mg7Zn2 (R-3m) -0.113, +4915
Mg5Cd (R32) -0.027, +4915
Mg5Cd (Amm2) -0.024, +4918
Mg5Cd (Cm) -0.023, +4918
Ba6MgZn (I4/mmm) -0.048, +4932

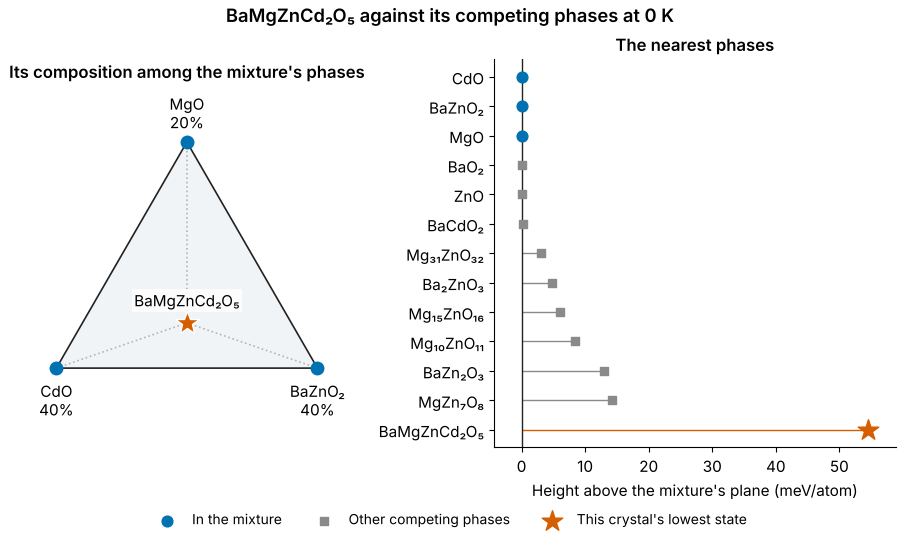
At 0 K the lowest state of BaMgZnCd2O5 lies 54.5 meV/atom above the lowest mixture of the competing phases that were tried, which by shares of the atoms is 40% CdO, 40% BaZnO2 and 20% MgO. On the right, the lowest form of each nearby phase is set against a plane through the mixture's energies. With fewer phases than elements that plane isn't unique, so the other phases' heights depend on its choice.

## The polymorphs against temperature

A polymorph is one ordered structure, or one framework with all its orderings, and states of nearly the same structure count as one. Its free energy is its static energy, with the free energy of its own orderings if it has any, plus harmonic vibrations, which for a framework are interpolated between those of up to three orderings. The symmetry copies of a framework's lowest ordering don't count as entropy in it. Polymorphs don't mix: at each temperature the crystal takes the one of lowest free energy. The harmonic estimate flatters floppy frameworks, above all when hot, and knows nothing of melting. Orderings are worked out for only a few frameworks at most, so any other polymorph has no entropy of mixing, and its free energy is an upper bound.

The polymorphs in order of free energy at 300 K, with the space group (at a tolerance of its own, so it can differ from the other tables') and the volume in Å³/atom of the lowest state, and the energy in meV per atom above the products: static, and then the free energy at 100, 300, 600 and 900 K:
F3, P1, 13.87: +54.5; +53.9, +51.5, +47.6, +41.5 (orderings of one framework, which takes in F2)
F1, Cmc21, 13.42: +55.7; +54.5, +52.4, +49.5, +46.3 (orderings of one framework)
S27, Cm, 13.62: +58.3; +57.5, +56.6, +55.8, +55.0
S67, Pmm2, 13.50: +64.5; +62.8, +61.6, +60.0, +58.3
S64, Pmm2, 13.50: +64.4; +62.8, +61.6, +59.4, +57.0
S163, P1, 13.54: +67.1; +65.1, +63.0, +60.2, +57.3
S165, Amm2, 13.56: +67.1; +65.9, +65.1, +64.4, +63.6
S252, Pmm2, 13.50: +68.3; +66.7, +65.6, +64.3, +62.8
S311, Pm, 13.03: +68.9; +66.9, +66.7, +66.4, +65.9
S527, P1, 13.53: +71.3; +69.2, +67.0, +64.1, +61.0 (vibrations borrowed from the most alike state)
S534, Pm, 13.61: +71.3; +69.3, +67.2, +64.4, +61.5 (vibrations borrowed from the most alike state)
S388, Imm2, 13.47: +69.9; +68.8, +68.7, +68.8, +68.9
S781, P1, 13.56: +73.7; +71.4, +68.8, +65.2, +61.6 (vibrations borrowed from the most alike state)
S736, Pm, 13.64: +73.3; +71.3, +69.2, +66.4, +63.5 (vibrations borrowed from the most alike state)
S1903, P21, 15.07: +82.7; +84.5, +83.5, +83.9, +84.5
S2419, P21/m, 12.94: +91.3; +89.2, +88.9, +88.4, +87.7 (vibrations borrowed from the most alike state)

Would BaMgZnCd2O5 split into other compounds? At each temperature in K, its lowest polymorph, that polymorph's free energy in meV per atom above the products', so that it splits where this is positive, and the reaction:
0 (static): S1, +54.5; BaMgZnCd2O5 → 2 CdO + MgO + BaZnO2
100: F3, +53.9; BaMgZnCd2O5 → 2 CdO + MgO + BaZnO2
200: F3, +52.5; BaMgZnCd2O5 → 2 CdO + MgO + BaZnO2
300: F3, +51.5; BaMgZnCd2O5 → 2 CdO + MgO + BaZnO2
450: F3, +49.8; BaMgZnCd2O5 → 2 CdO + MgO + BaZnO2
600: F3, +47.6; BaMgZnCd2O5 → 2 CdO + MgO + BaZnO2
750: F3, +44.8; BaMgZnCd2O5 → 2 CdO + MgO + BaZnO2
900: F3, +41.5; BaMgZnCd2O5 → 2 CdO + MgO + BaZnO2

In this potential, at 100, 200, 300, 450, 600, 750 and 900 K BaMgZnCd2O5 is unstable, and would split into BaZnO2, CdO and MgO. The products are the lowest mixture of the competing phases at each temperature, as ordered harmonic solids or ideal gases at 1 bar. There are no liquids, so a temperature at which a gas appears is rough. They form no solid solutions, which flatters a hot crystal. Nothing here says how fast it would split. Among the products at 0 K, BaZnO2 came from a known structure with an element swapped.

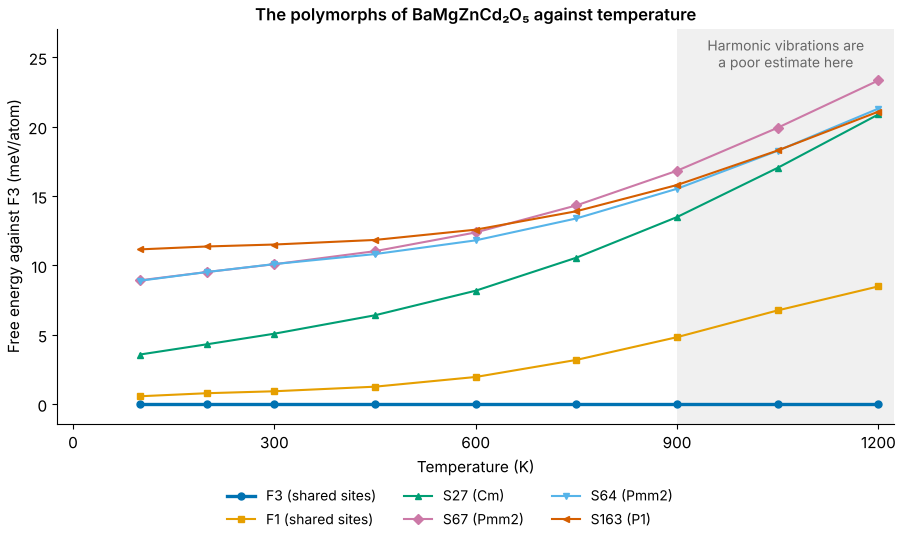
The free energies of the 6 polymorphs that come nearest to the lowest at some temperature up to 900 K, each with harmonic vibrations and any orderings of its own. The lowest is F3 from 100 to 900 K. The next is F1 at 300 K, 0.9 meV/atom higher, and F1 at 900 K, 4.8 meV/atom higher.

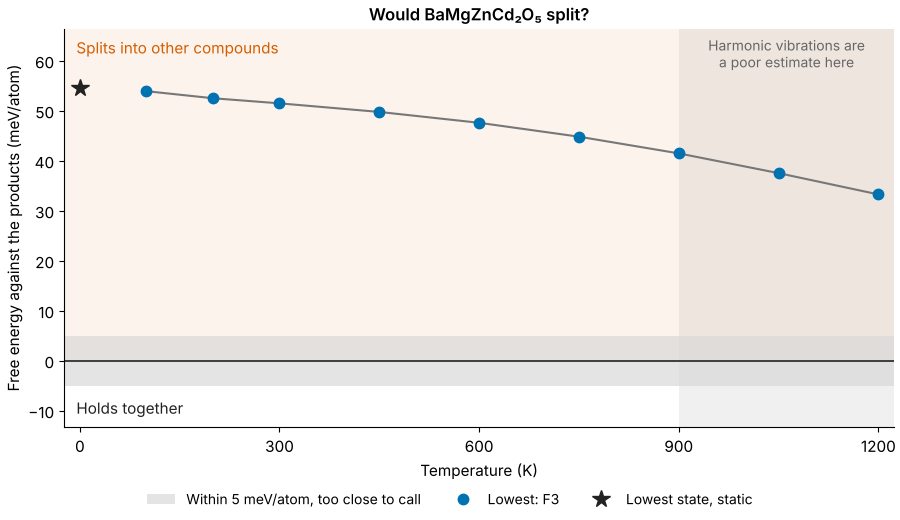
The free energy of the lowest polymorph against the lowest products at each temperature, in the learned potential with harmonic vibrations on both sides. It lies at +51.5 meV/atom at 300 K and +41.5 at 900 K. The products are BaZnO2, CdO and MgO at 300 K, and the same at 900 K. They form no solid solutions, and nothing is allowed to melt.
